# Optical properties: Co12PbO19, polymorph S1

The nominal charges in Co12PbO19 are Co +3, Pb +2 and O -2.

It is one ordered structure, in space group R3m.



### Set-up

The cell has 64 atoms, and these vectors in Å, which fix the axes x, y and z and all fractional coordinates: a₁ = (-2.8004, 4.8504, 0.0000); a₂ = (2.8004, 4.8504, 0.0000); a₃ = (-2.8004, -1.6168, -21.8548). The ground state is that of r²SCAN+rVV10 in VASP, at 600 eV on a 7×7×2 mesh, with 668 valence electrons. A Hubbard U − J of 2.3 eV on the d shell of Co is added, as calculated in VASP for this composition, chosen within the range tried to match HSE06's moment, and the structure is kept as it was relaxed, without a U and with the relaxation's own spins. That relaxation ended with no gap. The spins are parallel, as in the relaxation, which need not be the lowest order.

```
       N       E                     dE             d eps       ncg     rms          rms(c)
DAV:   1     0.269194970443E+05    0.26919E+05   -0.23996E+05 66255   0.514E+03
DAV:   2     0.103535514752E+05   -0.16566E+05   -0.15349E+05 64005   0.213E+03
DAV:   3     0.247418745302E+04   -0.78794E+04   -0.74064E+04 79065   0.125E+03
DAV:   4     0.695845379680E+02   -0.24046E+04   -0.22136E+04 98190   0.966E+02
DAV:   5    -0.644191803749E+03   -0.71378E+03   -0.60981E+03101790   0.666E+02
DAV:   6    -0.947229364287E+03   -0.30304E+03   -0.26570E+03 99075   0.425E+02    0.926E+01
DAV:   7    -0.681606959941E+03    0.26562E+03   -0.11880E+03 95595   0.432E+02    0.548E+01
DAV:   8    -0.711600082564E+03   -0.29993E+02   -0.35225E+02102225   0.257E+02    0.588E+01
DAV:   9    -0.701925412836E+03    0.96747E+01   -0.13655E+02 96225   0.165E+02    0.405E+01
DAV:  10    -0.703033675922E+03   -0.11083E+01   -0.65886E+01 96600   0.103E+02    0.319E+01
DAV:  11    -0.705432921343E+03   -0.23992E+01   -0.11211E+01 97665   0.542E+01    0.208E+01
DAV:  12    -0.709373006049E+03   -0.39401E+01   -0.10335E+01 81705   0.478E+01    0.245E+01
DAV:  13    -0.712746680937E+03   -0.33737E+01   -0.11582E+01 98160   0.540E+01    0.143E+01
DAV:  14    -0.713810706426E+03   -0.10640E+01   -0.41478E+00101205   0.322E+01    0.824E+00
DAV:  15    -0.714358205454E+03   -0.54750E+00   -0.16504E+00 96135   0.199E+01    0.802E+00
DAV:  16    -0.714618744419E+03   -0.26054E+00   -0.91287E-01 99480   0.165E+01    0.640E+00
DAV:  17    -0.714994103422E+03   -0.37536E+00   -0.97001E-01102675   0.154E+01    0.544E+00
DAV:  18    -0.714992701941E+03    0.14015E-02   -0.40955E-01 97920   0.105E+01    0.389E+00
DAV:  19    -0.714960282381E+03    0.32420E-01   -0.11859E-01 99105   0.660E+00    0.316E+00
DAV:  20    -0.714931635177E+03    0.28647E-01   -0.66464E-02101730   0.656E+00    0.206E+00
DAV:  21    -0.714917045209E+03    0.14590E-01   -0.88676E-02100275   0.677E+00    0.129E+00
DAV:  22    -0.714920549599E+03   -0.35044E-02   -0.45820E-02102945   0.404E+00    0.706E-01
DAV:  23    -0.714924125561E+03   -0.35760E-02   -0.15839E-02103665   0.207E+00    0.770E-01
DAV:  24    -0.714927495821E+03   -0.33703E-02   -0.87851E-03 95730   0.156E+00    0.684E-01
DAV:  25    -0.714927776343E+03   -0.28052E-03   -0.79045E-03 89040   0.183E+00    0.494E-01
DAV:  26    -0.714928549140E+03   -0.77280E-03   -0.42772E-03101520   0.837E-01    0.217E-01
DAV:  27    -0.714929425471E+03   -0.87633E-03   -0.79605E-04 96150   0.456E-01    0.232E-01
DAV:  28    -0.714930213363E+03   -0.78789E-03   -0.60103E-04 83205   0.344E-01    0.243E-01
DAV:  29    -0.714931963407E+03   -0.17500E-02   -0.24093E-03 95370   0.764E-01    0.266E-01
DAV:  30    -0.714932883712E+03   -0.92030E-03   -0.11613E-03 98595   0.443E-01    0.274E-01
DAV:  31    -0.714931702584E+03    0.11811E-02   -0.16912E-03 92760   0.605E-01    0.271E-01
DAV:  32    -0.714934590036E+03   -0.28875E-02   -0.80159E-03 97515   0.133E+00    0.285E-01
DAV:  33    -0.714938305082E+03   -0.37150E-02   -0.22958E-02103440   0.226E+00    0.236E-01
DAV:  34    -0.714941111366E+03   -0.28063E-02   -0.21737E-02103050   0.230E+00    0.210E-01
DAV:  35    -0.714941357380E+03   -0.24601E-03   -0.47955E-03101835   0.942E-01    0.121E-01
DAV:  36    -0.714942499852E+03   -0.11425E-02   -0.21311E-03101355   0.102E+00    0.110E-01
DAV:  37    -0.714942889827E+03   -0.38997E-03   -0.11291E-03 99660   0.557E-01    0.870E-02
DAV:  38    -0.714943761064E+03   -0.87124E-03   -0.20958E-03100440   0.103E+00    0.632E-02
DAV:  39    -0.714944020835E+03   -0.25977E-03   -0.50719E-04 92160   0.309E-01    0.581E-02
DAV:  40    -0.714944447436E+03   -0.42660E-03   -0.30567E-04 67590   0.538E-01    0.504E-02
DAV:  41    -0.714944911111E+03   -0.46368E-03   -0.66387E-04 82050   0.635E-01    0.443E-02
DAV:  42    -0.714945377760E+03   -0.46665E-03   -0.88349E-04 87405   0.759E-01    0.385E-02
DAV:  43    -0.714945821749E+03   -0.44399E-03   -0.13334E-03 93345   0.972E-01    0.476E-02
DAV:  44    -0.714946087083E+03   -0.26533E-03   -0.12534E-03 93555   0.960E-01    0.329E-02
DAV:  45    -0.714946161053E+03   -0.73969E-04   -0.11810E-03 95850   0.949E-01    0.344E-02
DAV:  46    -0.714946258836E+03   -0.97783E-04   -0.27106E-04 80895   0.190E-01    0.147E-02
DAV:  47    -0.714946258146E+03    0.69018E-06   -0.80358E-05 54120   0.241E-01
   1 F= -.71494626E+03 E0= -.71489398E+03  d E =-.104560E+00  mag=    16.5034
```

Its density was then held while many empty bands were found on other meshes. ε₂ is the sum of the squared dipoles of all the vertical transitions at each energy, broadened by Gaussians of 0.2 eV, and ε₁ follows from it by the Kramers–Kronig relation. This treats electrons and holes as independent, so it has no excitons, no local fields and no transitions that need a phonon. These are the optical run's main settings.

```
ENCUT = 600
NBANDS = 516
ISMEAR = 0
SIGMA = 0.2
ISPIN = 2
LDAU = True
LDAUL = -1 2 -1
LDAUU = 0.0 2.3 0.0
METAGGA = R2SCAN
LUSE_VDW = True
BPARAM = 11.95
CPARAM = 0.0093
ICHARG = 11
LOPTICS = True
OMEGAMAX = 120
NEDOS = 12001
CSHIFT = 0.01
```

### Convergence

Bands cross the Fermi level, so there is no gap, and the free electrons screen light with a plasma energy ωp, which their velocities at the Fermi level set. A run is complete up to its top band's lowest level, measured from the Fermi level, and VASP rounds the number of bands up to suit its processors.

On the 2×2×2 mesh VASP gives this tensor of ωp², in eV²:

```
 plasma frequency squared (from intraband transitions)
       0.000      -0.000       0.000
      -0.000       0.000       0.000
       0.000       0.000       0.000
```

On the 3×3×2 mesh VASP gives this tensor of ωp², in eV²:

```
 plasma frequency squared (from intraband transitions)
       0.515      -0.000      -0.000
       0.000       0.515       0.000
      -0.000       0.000       0.023
```

On the 4×4×2 mesh VASP gives this tensor of ωp², in eV²:

```
 plasma frequency squared (from intraband transitions)
       0.376       0.000       0.000
       0.000       0.376       0.000
      -0.000       0.000       0.021
```

| Mesh | Distinct points | Bands | Complete to (eV) | ωp² along x (eV²) | Along y | Along z |
| --- | --- | --- | --- | --- | --- | --- |
| 2×2×2 | 4 | 540 | 24.06 | 0.00 | 0.00 | 0.00 |
| 3×3×2 | 8 | 540 | 23.82 | 0.52 | 0.52 | 0.02 |
| 4×4×2 | 11 | 540 | 23.82 | 0.38 | 0.38 | 0.02 |

A metal's sums are rough, so the meshes are averaged. Symmetry cancels the velocity at every point of the 2×2×2 mesh, so its ωp² is left out of the mean, and it takes the others'. The free electrons add −ωp² / (ω (ω + iγ)) to the tensor, with an assumed damping γ of 0.1 eV. VASP's mean ωp² is 0.304 eV², whose root is 0.55 eV. That is rough, and its filling is smeared by 0.2 eV. The calculation of the carriers, which interpolates the bands to a far denser mesh, gave principal plasma energies of 0.113, 0.618 and 0.618 eV. Those are used from here on, along their own axes: 0.113 eV along (0.00, 0.00, 1.00), 0.618 eV along (0.98, 0.19, 0.00) and 0.618 eV along (-0.19, 0.98, 0.00).

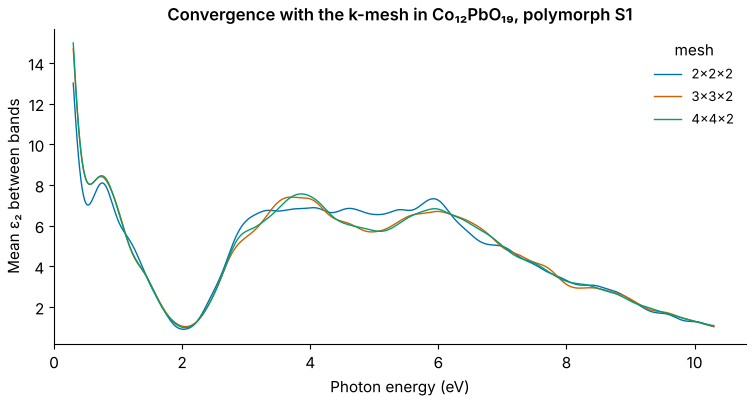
The mean ε₂ of transitions between bands on each k-mesh, as calculated, with no shift and no further smoothing.

### The spectrum

 These are rows of VASP's imaginary part, every 0.1 eV and then every 0.5, on the 4×4×2 mesh, which has only the transitions between bands.

```
  frequency dependent IMAGINARY DIELECTRIC FUNCTION (independent particle, no local field effects) density-density
     E(ev)      X         Y         Z
    0.100000   14.619175   14.619175   17.397262
    0.200000   18.369315   18.369315   21.821998
    0.300000   13.992074   13.992074   16.958398
    0.400000    9.269637    9.269637   12.186631
    0.500000    6.910558    6.910558   10.931979
    0.600000    5.875465    5.875465   12.506428
    0.700000    5.172771    5.172771   14.865591
    0.800000    4.734406    4.734406   15.595788
    0.900000    4.639914    4.639914   13.885119
    1.000000    4.632071    4.632071   10.972616
    1.100000    4.466064    4.466064    8.205163
    1.200000    4.285080    4.285080    5.918074
    1.300000    4.278494    4.278494    4.095170
    1.400000    4.214042    4.214042    2.783860
    1.500000    3.767737    3.767737    1.925385
    1.600000    3.027734    3.027734    1.413628
    1.700000    2.275110    2.275110    1.173880
    1.800000    1.644527    1.644527    1.107575
    1.900000    1.187946    1.187946    1.103952
    2.000000    0.950743    0.950743    1.102478
    2.100000    0.937118    0.937118    1.132312
    2.200000    1.123175    1.123175    1.293517
    2.300000    1.485098    1.485098    1.642196
    2.400000    1.988735    1.988735    2.130095
    2.500000    2.614160    2.614160    2.693229
    2.600000    3.380130    3.380130    3.339754
    2.700000    4.245193    4.245193    4.085447
    2.800000    5.023475    5.023475    4.820659
    2.900000    5.504547    5.504547    5.406005
    3.000000    5.671147    5.671147    5.823464
    3.100000    5.741653    5.741653    6.107026
    3.200000    5.920123    5.920123    6.295493
    3.300000    6.198879    6.198879    6.433510
    3.400000    6.523083    6.523083    6.552816
    3.500000    6.923215    6.923215    6.655322
    3.600000    7.379515    7.379515    6.687590
    3.700000    7.790500    7.790500    6.614073
    3.800000    8.071526    8.071526    6.470303
    3.900000    8.180690    8.180690    6.290651
    4.000000    8.129544    8.129544    6.075597
    4.100000    7.957821    7.957821    5.804773
    4.200000    7.681503    7.681503    5.470229
    4.300000    7.336368    7.336368    5.143445
    4.400000    7.020331    7.020331    4.930237
    4.500000    6.802371    6.802371    4.841800
    4.600000    6.654212    6.654212    4.816919
    4.700000    6.524428    6.524428    4.838167
    4.800000    6.392720    6.392720    4.901142
    4.900000    6.251936    6.251936    4.963441
    5.000000    6.122139    6.122139    5.004178
    5.100000    6.055810    6.055810    5.048082
    5.200000    6.096516    6.096516    5.137958
    5.300000    6.232953    6.232953    5.318165
    5.400000    6.405482    6.405482    5.592538
    5.500000    6.564472    6.564472    5.891782
    5.600000    6.685396    6.685396    6.153927
    5.700000    6.747548    6.747548    6.413492
    5.800000    6.753238    6.753238    6.721959
    5.900000    6.742659    6.742659    6.974478
    6.000000    6.722774    6.722774    6.985324
    6.100000    6.642421    6.642421    6.791429
    6.200000    6.500968    6.500968    6.620384
    6.300000    6.345817    6.345817    6.547278
    6.400000    6.178554    6.178554    6.449798
    6.500000    5.995035    5.995035    6.254171
    6.600000    5.824277    5.824277    6.014652
    6.700000    5.678249    5.678249    5.764746
    6.800000    5.536437    5.536437    5.453737
    6.900000    5.374243    5.374243    5.061039
    7.000000    5.178510    5.178510    4.648740
    7.100000    4.955559    4.955559    4.304718
    7.200000    4.744322    4.744322    4.079128
    7.300000    4.591738    4.591738    3.947761
    7.400000    4.489000    4.489000    3.844075
    7.500000    4.370738    4.370738    3.721042
    7.600000    4.187268    4.187268    3.569466
    7.700000    3.956948    3.956948    3.404656
    7.800000    3.736986    3.736986    3.236492
    7.900000    3.558244    3.558244    3.069604
    8.000000    3.420257    3.420257    2.942978
    8.100000    3.323341    3.323341    2.895548
    8.200000    3.254014    3.254014    2.913118
    8.300000    3.171731    3.171731    2.943096
    8.400000    3.052221    3.052221    2.933058
    8.500000    2.913633    2.913633    2.882929
    8.600000    2.786564    2.786564    2.840452
    8.700000    2.673617    2.673617    2.810013
    8.800000    2.543519    2.543519    2.740403
    8.900000    2.370785    2.370785    2.617733
    9.000000    2.183210    2.183210    2.487145
    9.100000    2.032042    2.032042    2.384761
    9.200000    1.923365    1.923365    2.299091
    9.300000    1.824715    1.824715    2.198402
    9.400000    1.718751    1.718751    2.086583
    9.500000    1.616136    1.616136    1.991946
    9.600000    1.523558    1.523558    1.906299
    9.700000    1.434211    1.434211    1.802056
    9.800000    1.348832    1.348832    1.685107
    9.900000    1.271012    1.271012    1.579117
   10.000000    1.195611    1.195611    1.489422
   10.100000    1.120760    1.120760    1.403428
   10.200000    1.052826    1.052826    1.316755
   10.300000    1.001986    1.001986    1.242063
   10.500000    0.954168    0.954168    1.118259
   11.000000    0.850837    0.850837    0.979136
   11.500000    0.869242    0.869242    0.951660
   12.000000    0.892195    0.892195    1.031281
   12.500000    1.058157    1.058157    1.025572
   13.000000    1.126032    1.126032    1.187120
   13.500000    1.391215    1.391215    1.306107
   14.000000    1.474394    1.474394    1.610125
   14.500000    1.650175    1.650175    1.766608
   15.000000    1.715690    1.715690    1.953873
   15.500000    1.948721    1.948721    2.039809
   16.000000    2.018811    2.018811    1.925036
   16.500000    2.206788    2.206788    2.006104
   17.000000    2.192149    2.192149    2.019837
   17.500000    2.434888    2.434888    2.090236
   18.000000    2.608444    2.608444    2.014562
   18.500000    2.387943    2.387943    2.237024
   19.000000    2.232436    2.232436    2.066319
   19.500000    2.087455    2.087455    2.154422
   20.000000    1.931602    1.931602    2.289596
   20.500000    1.831931    1.831931    2.111253
   21.000000    1.817705    1.817705    1.827684
   21.500000    1.848332    1.848332    1.915726
   22.000000    1.964381    1.964381    1.939767
   22.500000    1.810115    1.810115    1.886236
   23.000000    1.515082    1.515082    1.579175
   23.500000    1.403198    1.403198    1.449126
```

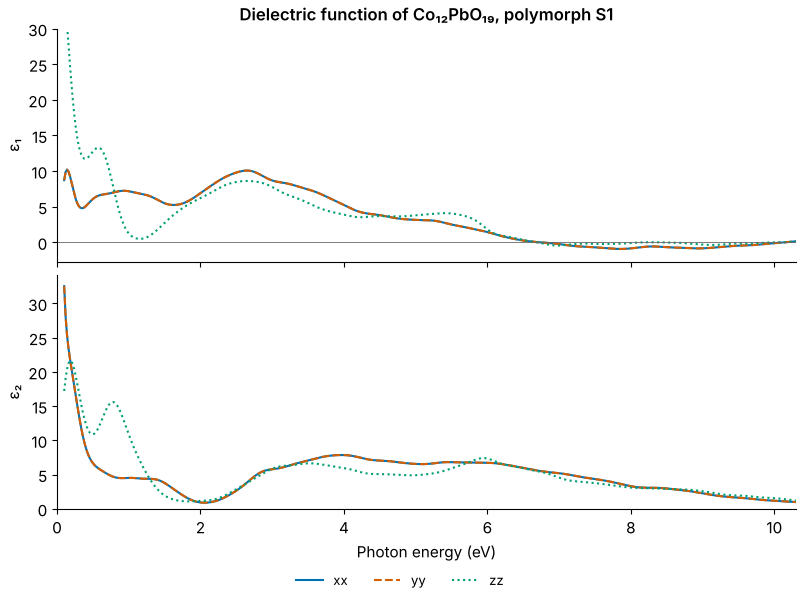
The real (top) and imaginary (bottom) diagonal parts of the dielectric tensor from independent transitions in r²SCAN+rVV10+U, with the free electrons' term. It is drawn from 0.1 eV, with the scales cut.

The table gives the tensor that results, in the axes above, each value as a mean over 0.02 eV. The complex index is n + ik = √ε, the absorption coefficient is α = 4πk/λ, and the reflectance face on is |(√ε − 1)/(√ε + 1)|². In the table n, k and α are those of the mean of the tensor's diagonal, and R is the mean over its three principal polarisations.

| Energy (eV) | ε₁ xx | ε₁ yy | ε₁ zz | ε₂ xx | ε₂ yy | ε₂ zz | n | k | α (1/µm) | R (%) |
| --- | --- | --- | --- | --- | --- | --- | --- | --- | --- | --- |
| 0.2 | 8.51 | 8.51 | 22.43 | 20.62 | 20.62 | 21.55 | 4.351 | 2.405 | 4.88 | 50.2 |
| 0.3 | 5.15 | 5.15 | 13.68 | 13.99 | 13.99 | 17.28 | 3.540 | 2.131 | 6.48 | 44.1 |
| 0.4 | 5.06 | 5.06 | 11.73 | 8.98 | 8.98 | 12.46 | 3.144 | 1.613 | 6.54 | 36.4 |
| 0.5 | 6.08 | 6.08 | 12.74 | 6.66 | 6.66 | 10.87 | 3.153 | 1.279 | 6.48 | 32.6 |
| 0.6 | 6.62 | 6.62 | 13.21 | 5.73 | 5.73 | 12.35 | 3.216 | 1.234 | 7.50 | 32.1 |
| 0.7 | 6.81 | 6.81 | 11.16 | 5.09 | 5.09 | 14.79 | 3.161 | 1.317 | 9.34 | 32.1 |
| 0.8 | 7.03 | 7.03 | 7.06 | 4.62 | 4.62 | 15.53 | 2.991 | 1.380 | 11.19 | 32.0 |
| 0.9 | 7.22 | 7.22 | 3.28 | 4.47 | 4.47 | 13.75 | 2.784 | 1.358 | 12.39 | 31.8 |
| 1.0 | 7.17 | 7.17 | 1.25 | 4.51 | 4.51 | 10.87 | 2.610 | 1.270 | 12.88 | 31.0 |
| 1.1 | 6.95 | 6.95 | 0.56 | 4.47 | 4.47 | 8.26 | 2.482 | 1.155 | 12.88 | 29.4 |
| 1.2 | 6.75 | 6.75 | 0.53 | 4.39 | 4.39 | 6.08 | 2.396 | 1.033 | 12.56 | 27.3 |
| 1.3 | 6.46 | 6.46 | 0.97 | 4.37 | 4.37 | 4.24 | 2.342 | 0.924 | 12.17 | 24.4 |
| 1.4 | 5.97 | 5.97 | 1.77 | 4.23 | 4.23 | 2.85 | 2.291 | 0.822 | 11.67 | 20.7 |
| 1.5 | 5.48 | 5.48 | 2.72 | 3.76 | 3.76 | 1.94 | 2.248 | 0.701 | 10.66 | 18.1 |
| 1.6 | 5.25 | 5.25 | 3.64 | 3.06 | 3.06 | 1.42 | 2.242 | 0.561 | 9.09 | 16.9 |
| 1.7 | 5.31 | 5.31 | 4.44 | 2.33 | 2.33 | 1.17 | 2.281 | 0.425 | 7.33 | 16.6 |
| 1.8 | 5.65 | 5.65 | 5.12 | 1.66 | 1.66 | 1.08 | 2.360 | 0.311 | 5.67 | 17.1 |
| 1.9 | 6.21 | 6.21 | 5.71 | 1.17 | 1.17 | 1.09 | 2.469 | 0.231 | 4.45 | 18.3 |
| 2.0 | 6.90 | 6.90 | 6.21 | 0.92 | 0.92 | 1.14 | 2.589 | 0.191 | 3.88 | 19.8 |
| 2.1 | 7.61 | 7.61 | 6.72 | 0.90 | 0.90 | 1.21 | 2.711 | 0.185 | 3.94 | 21.4 |
| 2.2 | 8.30 | 8.30 | 7.29 | 1.09 | 1.09 | 1.39 | 2.829 | 0.210 | 4.68 | 23.0 |
| 2.3 | 8.92 | 8.92 | 7.82 | 1.47 | 1.47 | 1.75 | 2.937 | 0.266 | 6.20 | 24.5 |
| 2.4 | 9.42 | 9.42 | 8.23 | 2.00 | 2.00 | 2.27 | 3.024 | 0.345 | 8.40 | 25.8 |
| 2.5 | 9.80 | 9.80 | 8.48 | 2.64 | 2.64 | 2.85 | 3.090 | 0.438 | 11.11 | 26.9 |
| 2.6 | 10.04 | 10.04 | 8.60 | 3.41 | 3.41 | 3.46 | 3.140 | 0.545 | 14.37 | 27.9 |
| 2.7 | 10.03 | 10.03 | 8.60 | 4.29 | 4.29 | 4.08 | 3.162 | 0.667 | 18.26 | 28.8 |
| 2.8 | 9.67 | 9.67 | 8.48 | 5.09 | 5.09 | 4.71 | 3.146 | 0.788 | 22.38 | 29.3 |
| 2.9 | 9.13 | 9.13 | 8.21 | 5.57 | 5.57 | 5.32 | 3.099 | 0.885 | 26.02 | 29.5 |
| 3.0 | 8.68 | 8.68 | 7.77 | 5.77 | 5.77 | 5.85 | 3.047 | 0.951 | 28.92 | 29.5 |
| 3.1 | 8.45 | 8.45 | 7.21 | 5.93 | 5.93 | 6.17 | 3.006 | 0.999 | 31.40 | 29.5 |
| 3.2 | 8.28 | 8.28 | 6.73 | 6.19 | 6.19 | 6.30 | 2.975 | 1.046 | 33.93 | 29.6 |
| 3.3 | 8.02 | 8.02 | 6.36 | 6.51 | 6.51 | 6.40 | 2.946 | 1.099 | 36.74 | 29.8 |
| 3.4 | 7.72 | 7.72 | 5.98 | 6.78 | 6.78 | 6.54 | 2.910 | 1.151 | 39.67 | 30.0 |
| 3.5 | 7.44 | 7.44 | 5.52 | 7.04 | 7.04 | 6.64 | 2.871 | 1.202 | 42.65 | 30.1 |
| 3.6 | 7.10 | 7.10 | 5.05 | 7.33 | 7.33 | 6.60 | 2.826 | 1.253 | 45.73 | 30.3 |
| 3.7 | 6.67 | 6.67 | 4.65 | 7.57 | 7.57 | 6.46 | 2.772 | 1.299 | 48.72 | 30.3 |
| 3.8 | 6.20 | 6.20 | 4.34 | 7.74 | 7.74 | 6.27 | 2.714 | 1.336 | 51.45 | 30.3 |
| 3.9 | 5.72 | 5.72 | 4.10 | 7.83 | 7.83 | 6.10 | 2.655 | 1.366 | 54.00 | 30.2 |
| 4.0 | 5.23 | 5.23 | 3.88 | 7.84 | 7.84 | 5.94 | 2.591 | 1.391 | 56.41 | 30.0 |
| 4.1 | 4.74 | 4.74 | 3.65 | 7.75 | 7.75 | 5.73 | 2.520 | 1.404 | 58.36 | 29.7 |
| 4.2 | 4.34 | 4.34 | 3.52 | 7.54 | 7.54 | 5.45 | 2.452 | 1.395 | 59.38 | 29.1 |
| 4.3 | 4.08 | 4.08 | 3.55 | 7.29 | 7.29 | 5.19 | 2.405 | 1.370 | 59.70 | 28.4 |
| 4.4 | 3.95 | 3.95 | 3.64 | 7.11 | 7.11 | 5.08 | 2.382 | 1.351 | 60.24 | 28.0 |
| 4.5 | 3.82 | 3.82 | 3.68 | 7.04 | 7.04 | 5.06 | 2.364 | 1.349 | 61.53 | 27.9 |
| 4.6 | 3.63 | 3.63 | 3.66 | 6.98 | 6.98 | 5.04 | 2.339 | 1.354 | 63.13 | 27.8 |
| 4.7 | 3.43 | 3.43 | 3.63 | 6.87 | 6.87 | 4.99 | 2.308 | 1.353 | 64.45 | 27.6 |
| 4.8 | 3.29 | 3.29 | 3.64 | 6.74 | 6.74 | 4.93 | 2.282 | 1.344 | 65.37 | 27.4 |
| 4.9 | 3.20 | 3.20 | 3.70 | 6.62 | 6.62 | 4.88 | 2.268 | 1.332 | 66.17 | 27.1 |
| 5.0 | 3.15 | 3.15 | 3.79 | 6.55 | 6.55 | 4.90 | 2.262 | 1.326 | 67.18 | 27.0 |
| 5.1 | 3.11 | 3.11 | 3.88 | 6.52 | 6.52 | 4.98 | 2.265 | 1.326 | 68.54 | 27.1 |
| 5.2 | 3.08 | 3.08 | 3.96 | 6.58 | 6.58 | 5.10 | 2.273 | 1.338 | 70.51 | 27.3 |
| 5.3 | 2.97 | 2.97 | 4.05 | 6.71 | 6.71 | 5.28 | 2.279 | 1.366 | 73.39 | 27.9 |
| 5.4 | 2.74 | 2.74 | 4.09 | 6.80 | 6.80 | 5.55 | 2.273 | 1.404 | 76.87 | 28.5 |
| 5.5 | 2.50 | 2.50 | 4.04 | 6.81 | 6.81 | 5.90 | 2.256 | 1.441 | 80.34 | 29.0 |
| 5.6 | 2.29 | 2.29 | 3.89 | 6.78 | 6.78 | 6.25 | 2.237 | 1.476 | 83.78 | 29.5 |
| 5.7 | 2.10 | 2.10 | 3.65 | 6.77 | 6.77 | 6.63 | 2.217 | 1.516 | 87.56 | 30.1 |
| 5.8 | 1.89 | 1.89 | 3.27 | 6.75 | 6.75 | 7.04 | 2.189 | 1.564 | 91.92 | 30.7 |
| 5.9 | 1.68 | 1.68 | 2.62 | 6.72 | 6.72 | 7.36 | 2.146 | 1.616 | 96.66 | 31.4 |
| 6.0 | 1.44 | 1.44 | 1.82 | 6.71 | 6.71 | 7.34 | 2.081 | 1.662 | 101.08 | 32.1 |
| 6.1 | 1.16 | 1.16 | 1.21 | 6.66 | 6.66 | 6.96 | 2.004 | 1.686 | 104.24 | 32.4 |
| 6.2 | 0.87 | 0.87 | 0.93 | 6.53 | 6.53 | 6.55 | 1.935 | 1.690 | 106.17 | 32.5 |
| 6.3 | 0.63 | 0.63 | 0.76 | 6.36 | 6.36 | 6.30 | 1.877 | 1.688 | 107.81 | 32.5 |
| 6.4 | 0.42 | 0.42 | 0.56 | 6.17 | 6.17 | 6.13 | 1.822 | 1.689 | 109.55 | 32.6 |
| 6.5 | 0.26 | 0.26 | 0.33 | 5.97 | 5.97 | 5.91 | 1.766 | 1.684 | 110.97 | 32.6 |
| 6.6 | 0.12 | 0.12 | 0.16 | 5.77 | 5.77 | 5.68 | 1.714 | 1.674 | 111.96 | 32.6 |
| 6.7 | 0.03 | 0.03 | -0.01 | 5.58 | 5.58 | 5.48 | 1.667 | 1.663 | 112.92 | 32.5 |
| 6.8 | -0.04 | -0.04 | -0.22 | 5.42 | 5.42 | 5.26 | 1.622 | 1.654 | 113.98 | 32.5 |
| 6.9 | -0.13 | -0.13 | -0.41 | 5.30 | 5.30 | 4.92 | 1.575 | 1.643 | 114.91 | 32.5 |
| 7.0 | -0.25 | -0.25 | -0.46 | 5.19 | 5.19 | 4.54 | 1.528 | 1.628 | 115.48 | 32.4 |
| 7.1 | -0.39 | -0.39 | -0.37 | 5.05 | 5.05 | 4.23 | 1.484 | 1.608 | 115.70 | 32.2 |
| 7.2 | -0.51 | -0.51 | -0.25 | 4.86 | 4.86 | 4.05 | 1.446 | 1.586 | 115.75 | 31.9 |
| 7.3 | -0.59 | -0.59 | -0.18 | 4.66 | 4.66 | 3.95 | 1.413 | 1.566 | 115.84 | 31.6 |
| 7.4 | -0.64 | -0.64 | -0.18 | 4.49 | 4.49 | 3.87 | 1.382 | 1.549 | 116.16 | 31.4 |
| 7.5 | -0.70 | -0.70 | -0.21 | 4.34 | 4.34 | 3.76 | 1.349 | 1.536 | 116.79 | 31.4 |
| 7.6 | -0.79 | -0.79 | -0.24 | 4.18 | 4.18 | 3.62 | 1.310 | 1.523 | 117.34 | 31.5 |
| 7.7 | -0.87 | -0.87 | -0.23 | 3.99 | 3.99 | 3.47 | 1.267 | 1.504 | 117.41 | 31.4 |
| 7.8 | -0.92 | -0.92 | -0.21 | 3.76 | 3.76 | 3.33 | 1.224 | 1.478 | 116.83 | 31.3 |
| 7.9 | -0.93 | -0.93 | -0.17 | 3.52 | 3.52 | 3.19 | 1.184 | 1.440 | 115.32 | 30.8 |
| 8.0 | -0.85 | -0.85 | -0.10 | 3.29 | 3.29 | 3.09 | 1.157 | 1.393 | 112.97 | 29.9 |
| 8.1 | -0.73 | -0.73 | -0.04 | 3.14 | 3.14 | 3.03 | 1.149 | 1.349 | 110.79 | 28.7 |
| 8.2 | -0.62 | -0.62 | 0.00 | 3.07 | 3.07 | 3.00 | 1.154 | 1.322 | 109.83 | 27.8 |
| 8.3 | -0.58 | -0.58 | 0.01 | 3.06 | 3.06 | 2.98 | 1.156 | 1.312 | 110.40 | 27.5 |
| 8.4 | -0.62 | -0.62 | 0.00 | 3.04 | 3.04 | 2.95 | 1.146 | 1.314 | 111.86 | 27.7 |
| 8.5 | -0.68 | -0.68 | -0.03 | 2.96 | 2.96 | 2.91 | 1.121 | 1.313 | 113.08 | 28.0 |
| 8.6 | -0.73 | -0.73 | -0.05 | 2.85 | 2.85 | 2.86 | 1.094 | 1.304 | 113.68 | 28.3 |
| 8.7 | -0.77 | -0.77 | -0.08 | 2.73 | 2.73 | 2.83 | 1.066 | 1.296 | 114.31 | 28.5 |
| 8.8 | -0.82 | -0.82 | -0.16 | 2.60 | 2.60 | 2.78 | 1.031 | 1.290 | 115.05 | 29.0 |
| 8.9 | -0.86 | -0.86 | -0.25 | 2.43 | 2.43 | 2.69 | 0.986 | 1.275 | 115.04 | 29.5 |
| 9.0 | -0.85 | -0.85 | -0.32 | 2.23 | 2.23 | 2.56 | 0.939 | 1.246 | 113.70 | 29.6 |
| 9.1 | -0.79 | -0.79 | -0.37 | 2.05 | 2.05 | 2.40 | 0.899 | 1.207 | 111.28 | 29.3 |
| 9.2 | -0.71 | -0.71 | -0.36 | 1.90 | 1.90 | 2.21 | 0.866 | 1.159 | 108.05 | 28.5 |
| 9.3 | -0.62 | -0.62 | -0.28 | 1.78 | 1.78 | 2.06 | 0.847 | 1.106 | 104.28 | 27.2 |
| 9.4 | -0.53 | -0.53 | -0.19 | 1.69 | 1.69 | 1.97 | 0.842 | 1.060 | 101.03 | 25.8 |
| 9.5 | -0.47 | -0.47 | -0.14 | 1.63 | 1.63 | 1.93 | 0.839 | 1.030 | 99.21 | 24.8 |
| 9.6 | -0.43 | -0.43 | -0.14 | 1.54 | 1.54 | 1.88 | 0.822 | 1.007 | 97.96 | 24.5 |
| 9.7 | -0.39 | -0.39 | -0.14 | 1.43 | 1.43 | 1.77 | 0.796 | 0.970 | 95.33 | 23.9 |
| 9.8 | -0.31 | -0.31 | -0.09 | 1.31 | 1.31 | 1.66 | 0.779 | 0.917 | 91.13 | 22.6 |
| 9.9 | -0.21 | -0.21 | -0.03 | 1.23 | 1.23 | 1.60 | 0.778 | 0.869 | 87.18 | 20.9 |
| 10.0 | -0.12 | -0.12 | -0.01 | 1.17 | 1.17 | 1.54 | 0.778 | 0.831 | 84.18 | 19.5 |
| 10.1 | -0.04 | -0.04 | 0.00 | 1.10 | 1.10 | 1.45 | 0.770 | 0.790 | 80.82 | 18.1 |
| 10.2 | 0.04 | 0.04 | 0.04 | 1.03 | 1.03 | 1.32 | 0.765 | 0.737 | 76.15 | 16.4 |
| 10.5 | 0.34 | 0.34 | 0.36 | 0.92 | 0.92 | 1.13 | 0.836 | 0.592 | 63.01 | 10.2 |
| 11.0 | 0.71 | 0.71 | 0.66 | 0.84 | 0.84 | 1.00 | 0.957 | 0.468 | 52.14 | 5.5 |
| 11.5 | 0.98 | 0.98 | 1.00 | 0.87 | 0.87 | 0.97 | 1.079 | 0.419 | 48.85 | 4.0 |
| 12.0 | 1.24 | 1.24 | 1.18 | 0.95 | 0.95 | 1.01 | 1.179 | 0.410 | 49.93 | 4.1 |
| 12.5 | 1.41 | 1.41 | 1.40 | 1.03 | 1.03 | 1.06 | 1.258 | 0.415 | 52.63 | 4.5 |
| 13.0 | 1.62 | 1.62 | 1.56 | 1.13 | 1.13 | 1.11 | 1.333 | 0.422 | 55.62 | 5.1 |
| 13.5 | 1.71 | 1.71 | 1.80 | 1.37 | 1.37 | 1.29 | 1.403 | 0.479 | 65.53 | 6.5 |
| 14.0 | 1.71 | 1.71 | 1.84 | 1.49 | 1.49 | 1.58 | 1.427 | 0.533 | 75.67 | 7.6 |
| 14.5 | 1.74 | 1.74 | 1.72 | 1.65 | 1.65 | 1.79 | 1.441 | 0.587 | 86.29 | 8.6 |
| 15.0 | 1.72 | 1.72 | 1.65 | 1.80 | 1.80 | 1.94 | 1.451 | 0.636 | 96.76 | 9.5 |
| 15.5 | 1.54 | 1.54 | 1.37 | 1.97 | 1.97 | 2.09 | 1.411 | 0.711 | 111.72 | 10.7 |
| 16.0 | 1.53 | 1.53 | 1.22 | 2.02 | 2.02 | 1.98 | 1.394 | 0.720 | 116.72 | 10.8 |
| 16.5 | 1.38 | 1.38 | 1.17 | 2.15 | 2.15 | 1.95 | 1.373 | 0.760 | 127.08 | 11.6 |
| 17.0 | 1.32 | 1.32 | 1.13 | 2.18 | 2.18 | 1.99 | 1.363 | 0.777 | 133.82 | 11.9 |
| 17.5 | 1.33 | 1.33 | 1.15 | 2.35 | 2.35 | 2.05 | 1.388 | 0.812 | 144.02 | 12.7 |
| 18.0 | 0.82 | 0.82 | 1.02 | 2.73 | 2.73 | 2.06 | 1.332 | 0.942 | 171.80 | 15.7 |
| 18.5 | 0.46 | 0.46 | 0.90 | 2.41 | 2.41 | 2.23 | 1.231 | 0.953 | 178.73 | 16.4 |
| 19.0 | 0.33 | 0.33 | 0.71 | 2.20 | 2.20 | 2.12 | 1.158 | 0.939 | 180.87 | 16.5 |
| 19.5 | 0.29 | 0.29 | 0.72 | 2.07 | 2.07 | 2.11 | 1.132 | 0.921 | 182.08 | 16.2 |
| 20.0 | 0.19 | 0.19 | 0.39 | 1.95 | 1.95 | 2.24 | 1.077 | 0.950 | 192.60 | 17.5 |
| 20.5 | 0.20 | 0.20 | 0.27 | 1.82 | 1.82 | 2.11 | 1.036 | 0.924 | 192.04 | 17.1 |
| 21.0 | 0.25 | 0.25 | 0.17 | 1.78 | 1.78 | 1.87 | 1.012 | 0.895 | 190.60 | 16.5 |
| 21.5 | 0.18 | 0.18 | 0.12 | 1.88 | 1.88 | 1.93 | 1.015 | 0.933 | 203.22 | 17.7 |
| 22.0 | -0.01 | -0.01 | 0.07 | 1.91 | 1.91 | 1.84 | 0.975 | 0.967 | 215.71 | 19.4 |
| 22.5 | -0.29 | -0.29 | -0.24 | 1.85 | 1.85 | 1.92 | 0.901 | 1.040 | 237.12 | 23.3 |
| 23.0 | -0.42 | -0.42 | -0.39 | 1.55 | 1.55 | 1.59 | 0.776 | 1.006 | 234.59 | 25.5 |
| 23.5 | -0.44 | -0.44 | -0.36 | 1.40 | 1.40 | 1.45 | 0.730 | 0.973 | 231.85 | 25.9 |

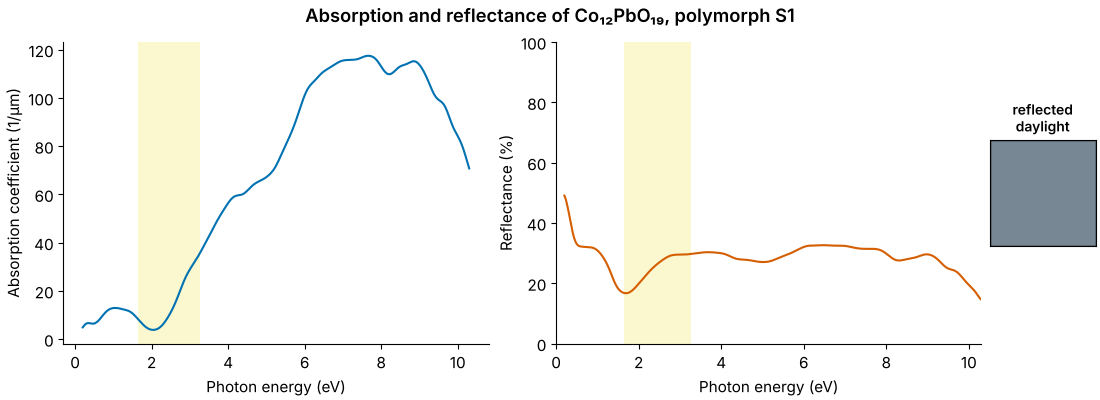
The absorption coefficient of the mean permittivity (left), and the reflectance face on as a mean over polarisations, smoothed by 0.05 eV (middle). Yellow marks the visible range. The square is the colour of reflected daylight.

Reflected daylight has the CIELAB coordinates L* 56, a* -3, b* -9, which is grey.

These are the most prominent peaks of the mean ε₂ between bands below 10 eV, after smoothing by 0.1 eV.

| Energy (eV) | ε₂ |
| --- | --- |
| 3.86 | 7.23 |

### Energy loss and films

A fast electron loses energy in proportion to −Im(1/ε), which peaks at a plasmon, where ε₁ passes through zero. A peak at which ε₁ stays far from zero comes from transitions between bands, and the main plasmon can lie above the range shown. Local fields, which are left out, move such peaks.

A free-standing film of thickness d passes the share |(1 − r²) e^(iδ) / (1 − r² e^(2iδ))|² of the light, with r = (√ε − 1)/(√ε + 1) and δ = 2π √ε d/λ. The table gives it in %, for the mean permittivity.

| Wavelength (nm) | 5 nm | 20 nm | 50 nm |
| --- | --- | --- | --- |
| 193 | 44.4 | 8.8 | 0.3 |
| 248 | 52.2 | 16.3 | 2.5 |
| 355 | 56.9 | 19.9 | 7.3 |
| 405 | 63.2 | 24.1 | 12.6 |
| 486 | 78.2 | 36.2 | 24.8 |
| 589 | 92.4 | 61.9 | 36.7 |
| 656 | 93.4 | 69.7 | 42.8 |
| 1064 | 86.0 | 57.3 | 31.2 |
| 1550 | 84.9 | 54.6 | 28.2 |
| 2500 | 90.4 | 67.6 | 41.1 |

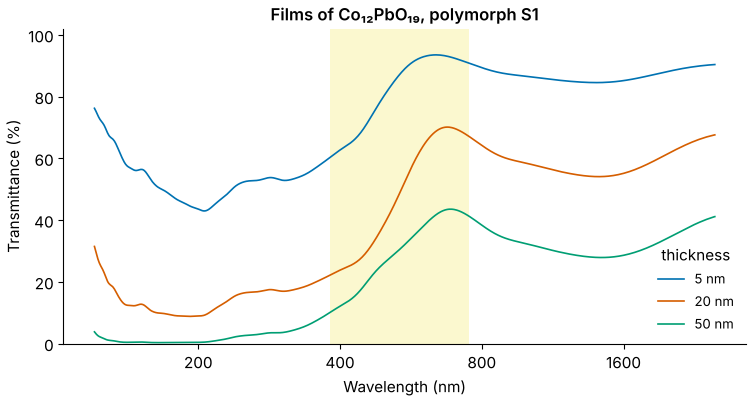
The transmittance of free-standing films of fine grains. Yellow marks the visible range.

### Error bars

Each value was found again on each mesh alone. Its error bar is their standard deviation. The meshes are close to each other, and all have the same count along a₃, so that covers only part of the sampling's error, and not the smearing, the functional or the assumed damping. Every mesh has the carriers' plasma energies, whose own error is left out.

|  | Value | 2×2×2 | 3×3×2 | 4×4×2 | ± |
| --- | --- | --- | --- | --- | --- |
| Reflectance at 193 nm (%) | 32.6 | 33.2 | 32.4 | 32.5 | 0.4 |
| Reflectance at 450 nm (%) | 29.1 | 29.7 | 28.6 | 29.1 | 0.5 |
| Reflectance at 589 nm (%) | 21.5 | 22.1 | 21.2 | 21.3 | 0.5 |
| Reflectance at 1550 nm (%) | 32.0 | 31.9 | 32.0 | 32.1 | 0.1 |

### Limits

n, k, α, the loss function and the films use the plain mean of ε, which is rough wherever ε₁ has unlike signs along the axes.

Further known sources of error: the limited number of empty bands.
